# The search for the structures of Na5Zn3CuSi3Se3Cl18

The nominal charges in Na5Zn3CuSi3Se3Cl18 are Na +1, Zn +2, Cu +1, Si +4, Se -2 and Cl -1. A search relaxed 31723 starts, in cells of up to 33 atoms, and found 2892 distinct states, numbered from the lowest. These energies come from a learned interatomic potential, not from DFT, and are for static structures at zero pressure. They are in meV per atom above the lowest state. A structure is given by its space group, its conventional cell in Å and degrees, and one atom of each site, with its Wyckoff position and fractional coordinates. Wave vectors and meshes refer to the primitive cell that was calculated, which isn't always the one printed. An atom's neighbours are those within 1.2 times the distance of its nearest, with each distance scaled by the two atoms' covalent radii, and any within the sum of those radii.

## The course of the search

Of the states, 12 lie within 5 meV/atom of the lowest, 69 within 10, 698 within 25, 1369 within 50 and 1722 within 100. After the first search, 3 more lineages each began from starts of their own, and then all were merged. Before the merger the first search ended at +3.8 meV/atom, and the others at 0.0, +5.6 and +6.5. No start reached the lowest state directly: it came from changing or reordering another, so a lower state may well exist. Within 50 meV/atom of it, starts reached 1362 states, 762 of them only once and 157 twice. By the Chao1 estimate about 1835 more in that range were missed.

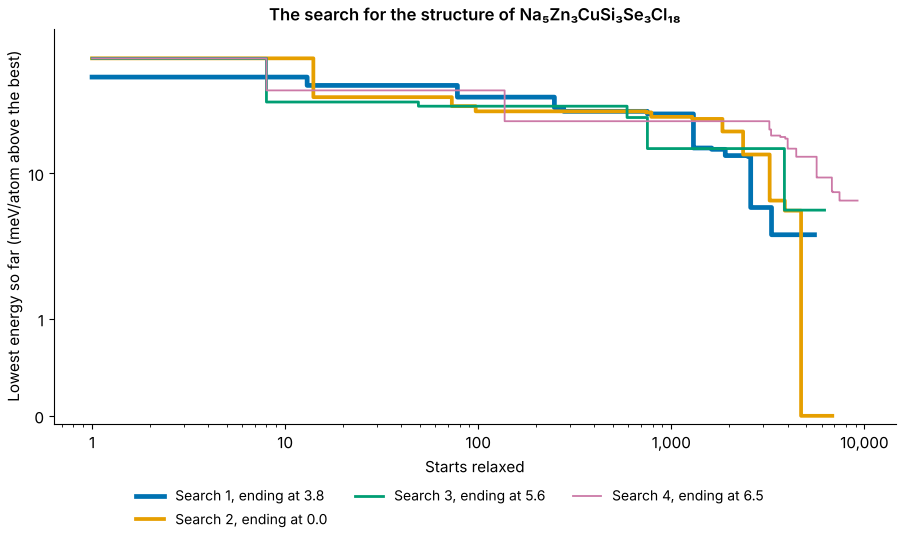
The lowest energy against the number of starts in 4 independent searches, which ended at 3.8, 0.0, 5.6 and 6.5 meV/atom above the lowest state. They were then merged, and 3,960 more starts, not shown, found nothing lower. The energy axis is linear up to 1 meV/atom and logarithmic above.

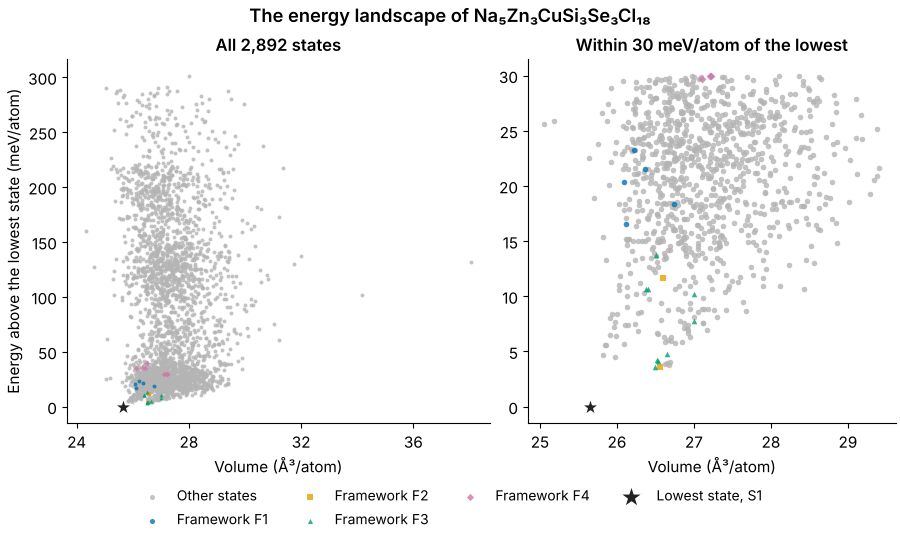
The energy and volume of the 2,892 states that the search relaxed fully, of which 982 lie within 30 meV/atom of the lowest. The lowest, S1, has space group P1 and 25.65 Å³/atom. Only the lower starts were followed to the end, so high states are under-counted. A framework's colour marks any state that loosely matches its geometry, in a cell of any size.

## The low-lying structures

S1, with 33 atoms in the cell that was calculated:
P1; a 6.838, b 9.627, c 13.390, α 95.4, β 102.1, γ 97.9
Na 0.447 0.875 0.265
Na 0.966 0.433 0.671
Na 0.731 0.941 0.613
Na 0.210 0.091 0.490
Na 0.120 0.362 0.299
Zn 0.754 0.226 0.426
Zn 0.993 0.950 0.132
Zn 0.218 0.872 0.680
Si 0.484 0.676 0.844
Si 0.665 0.524 0.302
Si 0.113 0.226 0.958
Cu 0.422 0.969 0.972
Se 0.078 0.996 0.968
Se 0.525 0.900 0.816
Se 0.662 0.299 0.257
Cl 0.572 0.616 0.173
Cl 0.417 0.538 0.710
Cl 0.737 0.628 0.933
Cl 0.251 0.632 0.915
Cl 0.386 0.295 0.928
Cl 0.085 0.356 0.084
Cl 0.886 0.273 0.845
Cl 0.777 0.989 0.414
Cl 0.083 0.343 0.496
Cl 0.605 0.255 0.562
Cl 0.111 0.087 0.679
Cl 0.934 0.714 0.669
Cl 0.337 0.848 0.531
Cl 0.092 0.741 0.156
Cl 0.192 0.090 0.279
Cl 0.659 0.973 0.123
Cl 0.936 0.636 0.380
Cl 0.466 0.565 0.394
Na has 5 or 6 Se/Cl at 2.65–3.35 Å (uncounted ones from 3.27); Zn has 4 Se/Cl at 2.24–2.46 Å; Cu has 3 Se/Cl at 2.30–2.40 Å; Si has 4 Se/Cl at 2.02–2.22 Å.
Volume 25.65 Å³/atom. Energy 0.0 meV/atom.
By those neighbours, the Na polyhedra share corners and edges with one another and form sheets; no two Zn share an anion; no two Cu share an anion; no two Si share an anion. All the bonds between cations and anions together form a three-dimensional network.

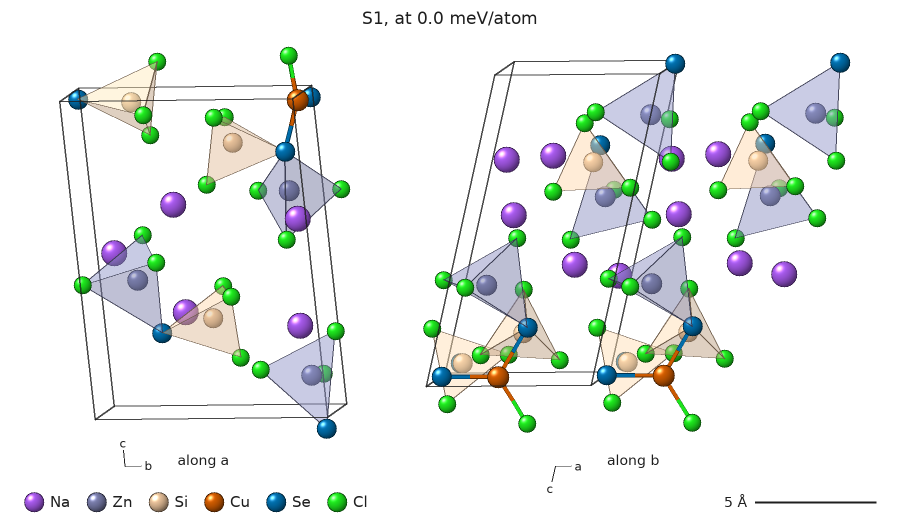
S1, at 0.0 meV/atom, seen along a (left) and along b (right), with its conventional cell outlined. Polyhedra are drawn round Zn and Si, and the bonds of Na are left out.

S2, with 33 atoms in the cell that was calculated:
P1; a 6.595, b 11.543, c 11.909, α 90.0, β 104.1, γ 94.5
Na 0.745 0.359 0.945
Na 0.618 0.011 0.912
Na 0.472 0.563 0.546
Na 0.843 0.679 0.937
Na 0.429 0.667 0.151
Zn 0.784 0.470 0.293
Zn 0.120 0.147 0.995
Zn 0.290 0.626 0.842
Si 0.133 0.839 0.630
Si 0.755 0.248 0.488
Si 0.036 0.920 0.186
Cu 0.281 0.332 0.286
Se 0.061 0.933 0.006
Se 0.992 0.687 0.701
Se 0.619 0.276 0.301
Cl 0.053 0.202 0.512
Cl 0.403 0.807 0.581
Cl 0.925 0.892 0.489
Cl 0.221 0.983 0.737
Cl 0.750 0.957 0.207
Cl 0.261 0.015 0.302
Cl 0.074 0.749 0.235
Cl 0.707 0.520 0.101
Cl 0.650 0.620 0.368
Cl 0.142 0.476 0.368
Cl 0.498 0.779 0.950
Cl 0.529 0.525 0.782
Cl 0.146 0.531 0.976
Cl 0.870 0.184 0.833
Cl 0.021 0.251 0.133
Cl 0.453 0.192 0.988
Cl 0.583 0.122 0.549
Cl 0.778 0.393 0.593
Na has 5 or 6 Se/Cl at 2.66–3.19 Å; Zn has 4 Se/Cl at 2.24–2.48 Å; Cu has 3 Se/Cl at 2.29–2.33 Å; Si has 4 Se/Cl at 2.02–2.22 Å.
Volume 26.56 Å³/atom. Energy +3.6 meV/atom.
By those neighbours, the Na polyhedra share corners, edges and faces with one another and form a three-dimensional network; no two Zn share an anion; no two Cu share an anion; no two Si share an anion. All the bonds between cations and anions together form a three-dimensional network.

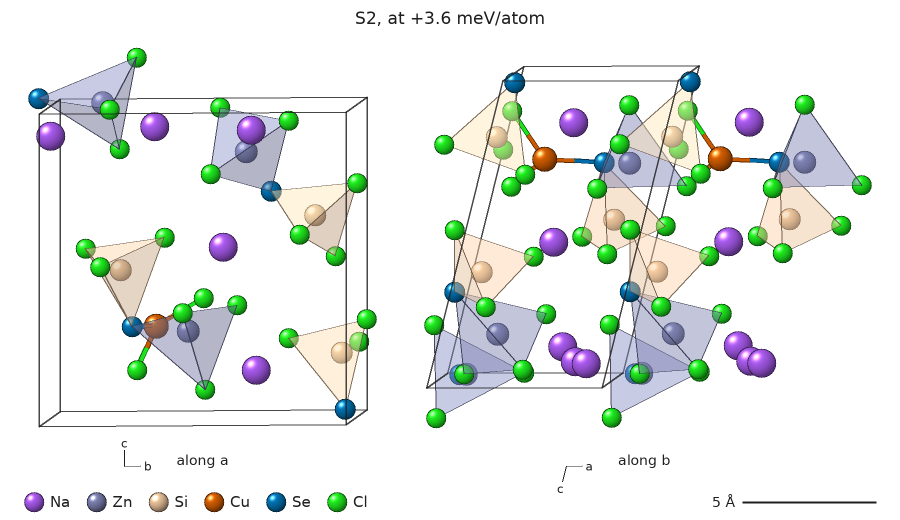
S2, at +3.6 meV/atom, seen along a (left) and along b (right), with its conventional cell outlined. Polyhedra are drawn round Zn and Si, and the bonds of Na are left out.

S3, with 33 atoms in the cell that was calculated:
P1; a 6.541, b 11.633, c 11.722, α 93.2, β 97.5, γ 97.5
Na 0.263 0.069 0.639
Na 0.428 0.087 0.997
Na 0.610 0.445 0.463
Na 0.171 0.034 0.322
Na 0.636 0.817 0.370
Zn 0.244 0.701 0.527
Zn 0.913 0.027 0.848
Zn 0.688 0.145 0.373
Si 0.697 0.355 0.168
Si 0.399 0.510 0.740
Si 0.902 0.827 0.070
Cu 0.757 0.744 0.670
Se 0.996 0.013 0.057
Se 0.896 0.319 0.325
Se 0.426 0.700 0.722
Cl 0.332 0.477 0.900
Cl 0.715 0.528 0.157
Cl 0.776 0.286 0.018
Cl 0.385 0.295 0.162
Cl 0.042 0.713 0.981
Cl 0.590 0.778 0.031
Cl 0.979 0.796 0.242
Cl 0.344 0.891 0.489
Cl 0.362 0.602 0.382
Cl 0.886 0.663 0.509
Cl 0.526 0.011 0.227
Cl 0.432 0.207 0.469
Cl 0.891 0.032 0.475
Cl 0.138 0.184 0.823
Cl 0.025 0.884 0.739
Cl 0.570 0.022 0.803
Cl 0.667 0.442 0.719
Cl 0.173 0.418 0.621
Na has 5 or 6 Se/Cl at 2.68–3.15 Å; Zn has 4 Se/Cl at 2.24–2.46 Å; Cu has 3 Se/Cl at 2.26–2.37 Å; Si has 4 Se/Cl at 2.02–2.22 Å.
Volume 26.50 Å³/atom. Energy +3.6 meV/atom.
By those neighbours, the Na polyhedra share corners, edges and faces with one another and form a three-dimensional network; no two Zn share an anion; no two Cu share an anion; no two Si share an anion. All the bonds between cations and anions together form a three-dimensional network.

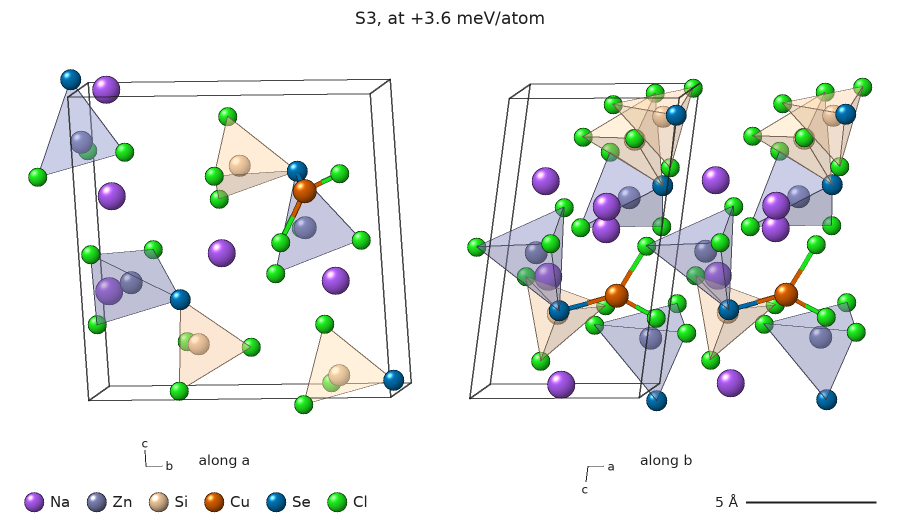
S3, at +3.6 meV/atom, seen along a (left) and along b (right), with its conventional cell outlined. Polyhedra are drawn round Zn and Si, and the bonds of Na are left out.

S4, with 33 atoms in the cell that was calculated:
P1; a 7.123, b 11.548, c 11.687, α 111.3, β 94.5, γ 97.3
Na 0.892 0.457 0.634
Na 0.419 0.857 0.268
Na 0.267 0.453 0.056
Na 0.045 0.125 0.492
Na 0.855 0.647 0.982
Zn 0.822 0.704 0.295
Zn 0.554 0.128 0.668
Zn 0.356 0.440 0.739
Si 0.295 0.843 0.651
Si 0.100 0.055 0.077
Si 0.633 0.426 0.320
Cu 0.479 0.004 0.934
Se 0.786 0.609 0.446
Se 0.580 0.957 0.743
Se 0.392 0.034 0.124
Cl 0.082 0.674 0.188
Cl 0.796 0.911 0.373
Cl 0.387 0.061 0.477
Cl 0.080 0.944 0.658
Cl 0.309 0.736 0.472
Cl 0.649 0.299 0.405
Cl 0.847 0.232 0.678
Cl 0.406 0.280 0.808
Cl 0.207 0.372 0.546
Cl 0.072 0.168 0.977
Cl 0.914 0.892 0.969
Cl 0.214 0.723 0.737
Cl 0.631 0.573 0.766
Cl 0.140 0.523 0.871
Cl 0.576 0.641 0.128
Cl 0.343 0.418 0.277
Cl 0.728 0.353 0.152
Cl 0.971 0.132 0.231
Na has 5 or 6 Se/Cl at 2.64–3.37 Å (uncounted ones from 3.35); Zn has 4 Se/Cl at 2.24–2.45 Å; Cu has 2 Se at 2.27–2.29 Å; Si has 4 Se/Cl at 2.02–2.23 Å.
Volume 26.68 Å³/atom. Energy +3.8 meV/atom.
By those neighbours, the Na polyhedra share corners and edges with one another and form sheets; the Zn polyhedra share corners with one another and form isolated groups; no two Cu share an anion; no two Si share an anion. All the bonds between cations and anions together form a three-dimensional network.

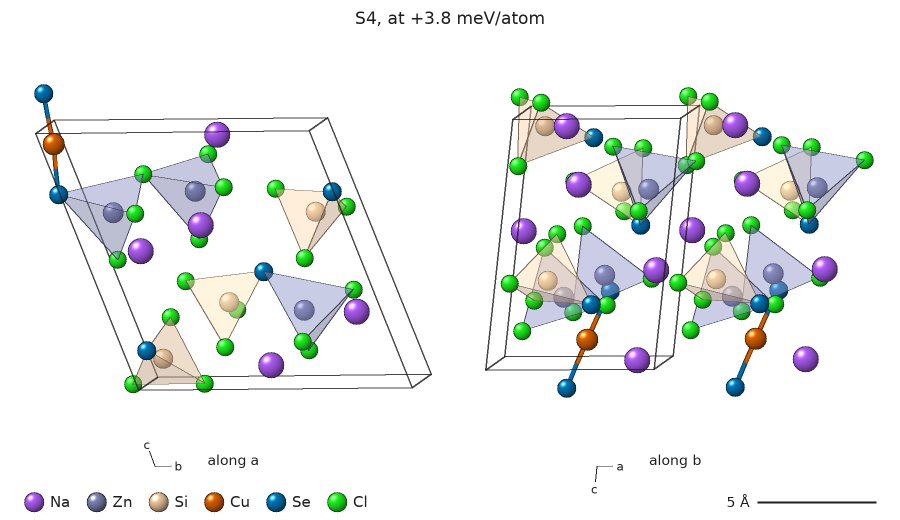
S4, at +3.8 meV/atom, seen along a (left) and along b (right), with its conventional cell outlined. Polyhedra are drawn round Zn and Si, and the bonds of Na are left out.

S5, with 33 atoms in the cell that was calculated:
P1; a 6.622, b 11.613, c 11.667, α 91.3, β 96.4, γ 99.5
Na 0.234 0.064 0.640
Na 0.370 0.068 0.993
Na 0.579 0.451 0.450
Na 0.139 0.049 0.323
Na 0.594 0.824 0.366
Zn 0.207 0.706 0.529
Zn 0.877 0.020 0.853
Zn 0.672 0.146 0.371
Si 0.792 0.370 0.167
Si 0.359 0.507 0.738
Si 0.953 0.823 0.076
Cu 0.720 0.743 0.671
Se 0.941 0.009 0.065
Se 0.937 0.298 0.321
Se 0.385 0.699 0.722
Cl 0.307 0.468 0.901
Cl 0.528 0.432 0.197
Cl 0.994 0.504 0.116
Cl 0.705 0.262 0.022
Cl 0.218 0.776 0.032
Cl 0.711 0.716 0.987
Cl 0.943 0.782 0.248
Cl 0.307 0.898 0.488
Cl 0.330 0.611 0.387
Cl 0.851 0.665 0.512
Cl 0.485 0.021 0.227
Cl 0.429 0.214 0.468
Cl 0.853 0.024 0.475
Cl 0.114 0.176 0.822
Cl 0.990 0.875 0.754
Cl 0.541 0.019 0.804
Cl 0.621 0.444 0.708
Cl 0.129 0.415 0.625
Na has 5 to 7 Se/Cl at 2.69–3.38 Å (uncounted ones from 3.42); Zn has 4 Se/Cl at 2.23–2.47 Å; Cu has 3 Se/Cl at 2.26–2.36 Å; Si has 4 Se/Cl at 2.02–2.22 Å.
Volume 26.62 Å³/atom. Energy +3.9 meV/atom.
By those neighbours, the Na polyhedra share corners, edges and faces with one another and form a three-dimensional network; no two Zn share an anion; no two Cu share an anion; no two Si share an anion. All the bonds between cations and anions together form a three-dimensional network.

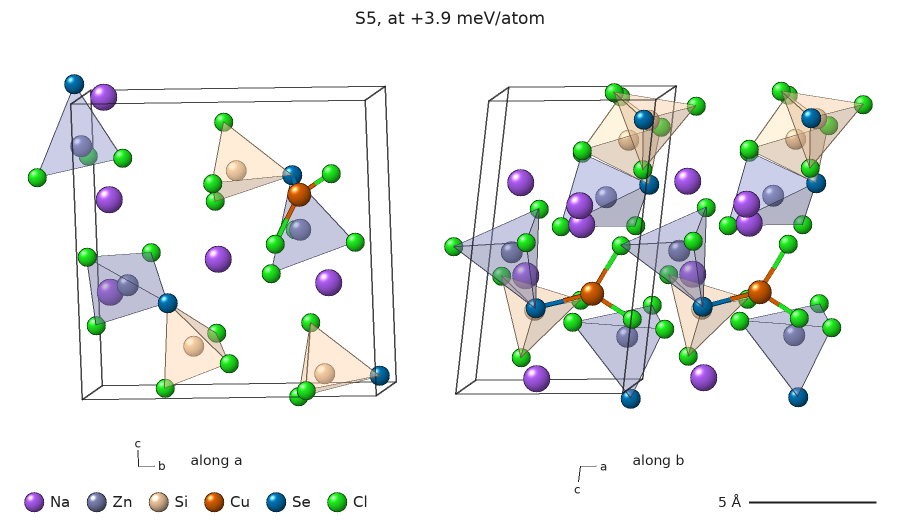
S5, at +3.9 meV/atom, seen along a (left) and along b (right), with its conventional cell outlined. Polyhedra are drawn round Zn and Si, and the bonds of Na are left out.

S6, with 33 atoms in the cell that was calculated:
P1; a 7.129, b 11.474, c 11.666, α 110.2, β 95.0, γ 97.3
Na 0.891 0.459 0.633
Na 0.419 0.859 0.268
Na 0.312 0.433 0.042
Na 0.045 0.128 0.488
Na 0.864 0.644 0.982
Zn 0.825 0.709 0.295
Zn 0.558 0.124 0.664
Zn 0.358 0.441 0.740
Si 0.291 0.842 0.654
Si 0.098 0.060 0.077
Si 0.628 0.430 0.321
Cu 0.477 0.006 0.934
Se 0.784 0.612 0.445
Se 0.579 0.954 0.744
Se 0.392 0.040 0.125
Cl 0.085 0.683 0.192
Cl 0.792 0.915 0.376
Cl 0.384 0.060 0.476
Cl 0.080 0.946 0.660
Cl 0.303 0.734 0.477
Cl 0.646 0.300 0.404
Cl 0.849 0.230 0.674
Cl 0.414 0.277 0.806
Cl 0.208 0.377 0.547
Cl 0.065 0.172 0.975
Cl 0.913 0.896 0.972
Cl 0.209 0.724 0.743
Cl 0.634 0.574 0.768
Cl 0.145 0.516 0.874
Cl 0.579 0.647 0.127
Cl 0.339 0.424 0.278
Cl 0.718 0.359 0.151
Cl 0.971 0.136 0.230
Na has 5 or 6 Se/Cl at 2.64–3.35 Å (uncounted ones from 3.33); Zn has 4 Se/Cl at 2.23–2.45 Å; Cu has 2 Se at 2.27–2.29 Å; Si has 4 Se/Cl at 2.02–2.23 Å.
Volume 26.65 Å³/atom. Energy +3.9 meV/atom.
By those neighbours, the Na polyhedra share corners and edges with one another and form sheets; the Zn polyhedra share corners with one another and form isolated groups; no two Cu share an anion; no two Si share an anion. All the bonds between cations and anions together form a three-dimensional network.

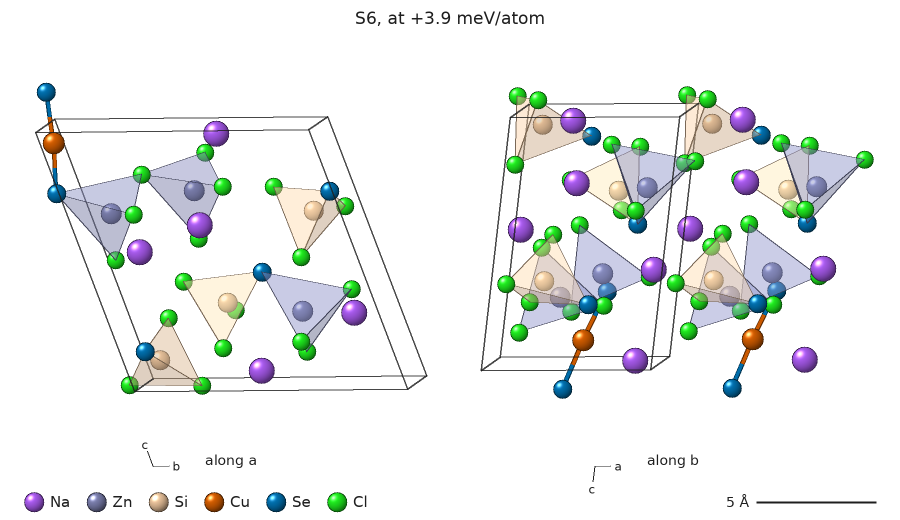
S6, at +3.9 meV/atom, seen along a (left) and along b (right), with its conventional cell outlined. Polyhedra are drawn round Zn and Si, and the bonds of Na are left out.

S7, with 33 atoms in the cell that was calculated:
P1; a 6.473, b 11.772, c 11.910, α 84.6, β 85.6, γ 77.6
Na 0.798 0.951 0.608
Na 0.536 0.970 0.016
Na 0.952 0.566 0.411
Na 0.382 0.784 0.668
Na 0.286 0.146 0.361
Zn 0.496 0.314 0.532
Zn 0.090 0.989 0.838
Zn 0.421 0.843 0.368
Si 0.448 0.621 0.171
Si 0.247 0.491 0.746
Si 0.995 0.168 0.067
Cu 0.992 0.300 0.664
Se 0.013 0.984 0.039
Se 0.222 0.723 0.288
Se 0.327 0.303 0.723
Cl 0.491 0.551 0.804
Cl 0.302 0.512 0.099
Cl 0.571 0.718 0.040
Cl 0.715 0.516 0.238
Cl 0.779 0.288 0.979
Cl 0.282 0.216 0.032
Cl 0.916 0.194 0.234
Cl 0.633 0.134 0.476
Cl 0.273 0.378 0.389
Cl 0.757 0.416 0.550
Cl 0.532 0.976 0.241
Cl 0.686 0.762 0.491
Cl 0.191 0.950 0.496
Cl 0.005 0.823 0.785
Cl 0.883 0.130 0.729
Cl 0.448 0.964 0.791
Cl 0.997 0.530 0.858
Cl 0.182 0.598 0.599
Na has 5 or 6 Se/Cl at 2.62–3.34 Å; Zn has 4 Se/Cl at 2.25–2.45 Å; Cu has 3 Se/Cl at 2.26–2.34 Å; Si has 4 Se/Cl at 2.02–2.21 Å.
Volume 26.69 Å³/atom. Energy +4.0 meV/atom.
By those neighbours, the Na polyhedra share corners and edges with one another and form a three-dimensional network; no two Zn share an anion; no two Cu share an anion; no two Si share an anion. All the bonds between cations and anions together form a three-dimensional network.

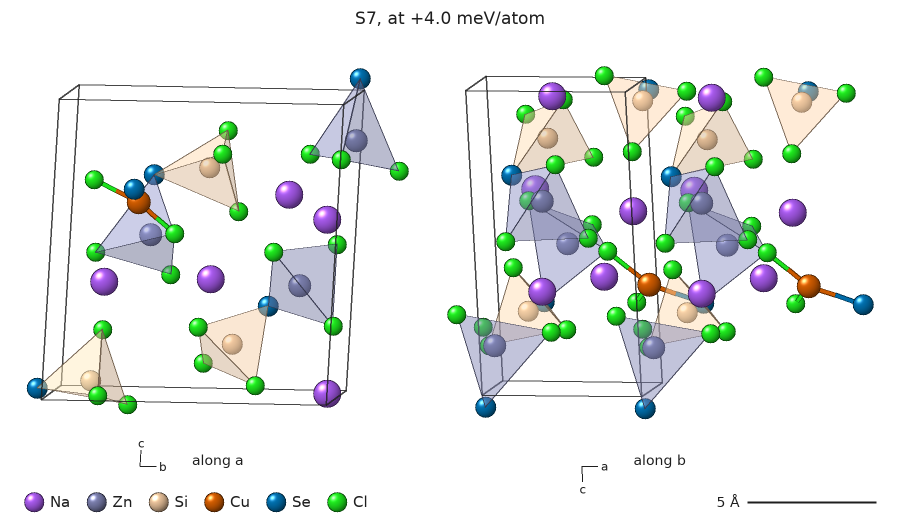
S7, at +4.0 meV/atom, seen along a (left) and along b (right), with its conventional cell outlined. Polyhedra are drawn round Zn and Si, and the bonds of Na are left out.

S8, with 33 atoms in the cell that was calculated:
P1; a 6.553, b 11.433, c 11.902, α 93.4, β 97.7, γ 96.4
Na 0.251 0.080 0.643
Na 0.442 0.022 0.015
Na 0.627 0.451 0.449
Na 0.154 0.044 0.326
Na 0.634 0.818 0.385
Zn 0.242 0.708 0.533
Zn 0.896 0.037 0.846
Zn 0.677 0.142 0.373
Si 0.732 0.353 0.161
Si 0.410 0.509 0.736
Si 0.901 0.831 0.072
Cu 0.756 0.749 0.677
Se 0.989 0.019 0.054
Se 0.909 0.301 0.317
Se 0.425 0.703 0.724
Cl 0.364 0.471 0.895
Cl 0.676 0.524 0.185
Cl 0.882 0.340 0.024
Cl 0.441 0.261 0.115
Cl 0.050 0.713 0.990
Cl 0.591 0.779 0.027
Cl 0.969 0.802 0.243
Cl 0.336 0.900 0.497
Cl 0.355 0.607 0.389
Cl 0.884 0.669 0.514
Cl 0.511 0.993 0.242
Cl 0.426 0.217 0.461
Cl 0.881 0.032 0.482
Cl 0.082 0.198 0.802
Cl 0.020 0.886 0.749
Cl 0.549 0.026 0.809
Cl 0.675 0.441 0.704
Cl 0.177 0.421 0.621
Na has 5 to 7 Se/Cl at 2.63–3.50 Å (uncounted ones from 3.34); Zn has 4 Se/Cl at 2.22–2.50 Å; Cu has 3 Se/Cl at 2.24–2.38 Å; Si has 4 Se/Cl at 2.02–2.22 Å.
Volume 26.54 Å³/atom. Energy +4.1 meV/atom.
By those neighbours, the Na polyhedra share corners, edges and faces with one another and form a three-dimensional network; no two Zn share an anion; no two Cu share an anion; no two Si share an anion. All the bonds between cations and anions together form a three-dimensional network.

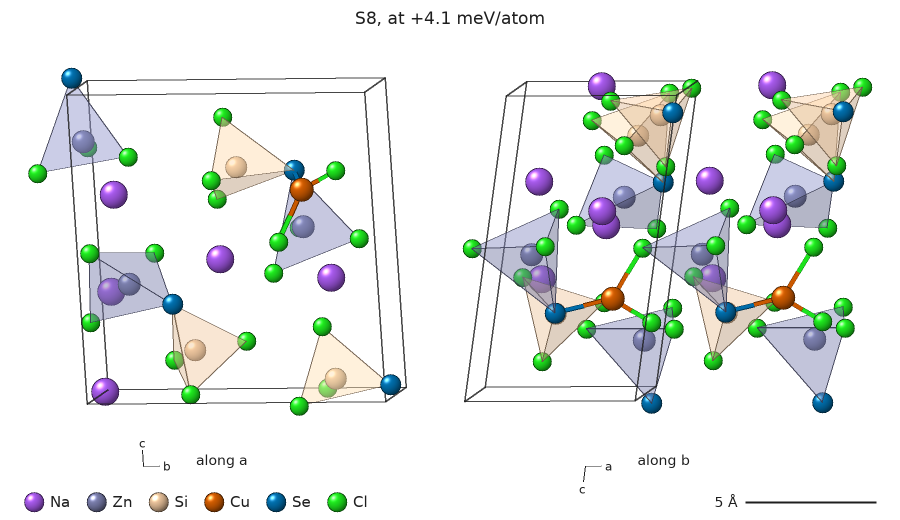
S8, at +4.1 meV/atom, seen along a (left) and along b (right), with its conventional cell outlined. Polyhedra are drawn round Zn and Si, and the bonds of Na are left out.

S9, with 33 atoms in the cell that was calculated:
P1; a 6.568, b 11.592, c 11.688, α 93.2, β 96.8, γ 96.8
Na 0.244 0.062 0.641
Na 0.396 0.100 0.997
Na 0.597 0.443 0.464
Na 0.158 0.036 0.324
Na 0.621 0.815 0.362
Zn 0.227 0.699 0.522
Zn 0.891 0.027 0.852
Zn 0.671 0.140 0.374
Si 0.688 0.355 0.173
Si 0.383 0.510 0.739
Si 0.990 0.834 0.068
Cu 0.739 0.744 0.668
Se 0.978 0.022 0.063
Se 0.883 0.312 0.327
Se 0.406 0.699 0.717
Cl 0.321 0.477 0.900
Cl 0.716 0.530 0.165
Cl 0.760 0.287 0.020
Cl 0.376 0.302 0.170
Cl 0.250 0.775 0.023
Cl 0.745 0.736 0.975
Cl 0.983 0.795 0.239
Cl 0.333 0.890 0.488
Cl 0.349 0.599 0.379
Cl 0.871 0.664 0.505
Cl 0.511 0.010 0.226
Cl 0.417 0.204 0.472
Cl 0.872 0.024 0.475
Cl 0.106 0.185 0.816
Cl 0.003 0.879 0.747
Cl 0.549 0.021 0.810
Cl 0.651 0.440 0.716
Cl 0.159 0.417 0.622
Na has 5 or 6 Se/Cl at 2.67–3.13 Å; Zn has 4 Se/Cl at 2.24–2.47 Å; Cu has 3 Se/Cl at 2.26–2.36 Å; Si has 4 Se/Cl at 2.02–2.22 Å.
Volume 26.52 Å³/atom. Energy +4.2 meV/atom.
By those neighbours, the Na polyhedra share corners, edges and faces with one another and form a three-dimensional network; no two Zn share an anion; no two Cu share an anion; no two Si share an anion. All the bonds between cations and anions together form a three-dimensional network.

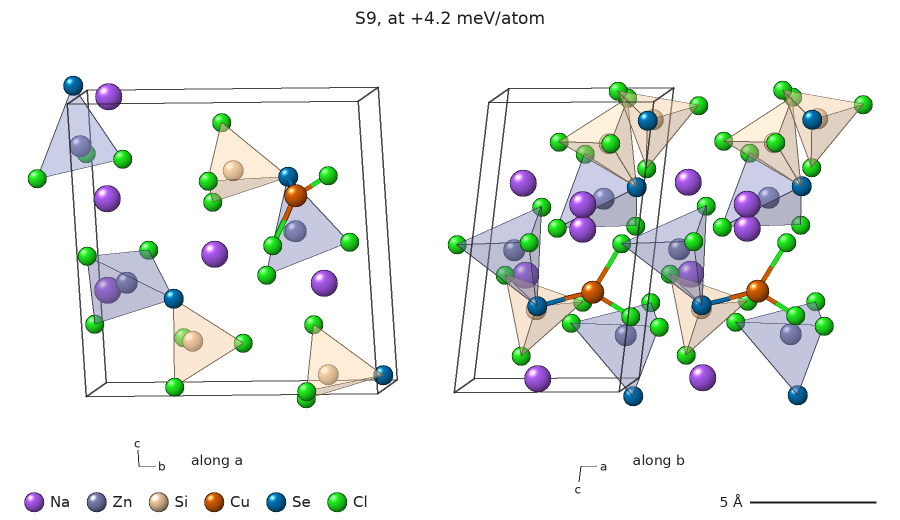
S9, at +4.2 meV/atom, seen along a (left) and along b (right), with its conventional cell outlined. Polyhedra are drawn round Zn and Si, and the bonds of Na are left out.

S10, with 33 atoms in the cell that was calculated:
P1; a 6.752, b 10.069, c 12.913, α 96.7, β 99.7, γ 92.9
Na 0.441 0.876 0.276
Na 0.836 0.423 0.680
Na 0.718 0.878 0.604
Na 0.176 0.071 0.501
Na 0.267 0.352 0.371
Zn 0.735 0.211 0.425
Zn 0.990 0.967 0.138
Zn 0.213 0.847 0.683
Si 0.526 0.678 0.855
Si 0.719 0.508 0.310
Si 0.005 0.237 0.972
Cu 0.424 0.988 0.973
Se 0.078 0.026 0.972
Se 0.525 0.885 0.812
Se 0.642 0.295 0.258
Cl 0.608 0.617 0.193
Cl 0.457 0.537 0.722
Cl 0.798 0.637 0.931
Cl 0.320 0.647 0.948
Cl 0.700 0.249 0.938
Cl 0.106 0.366 0.106
Cl 0.120 0.323 0.855
Cl 0.766 0.984 0.416
Cl 0.027 0.320 0.522
Cl 0.524 0.251 0.546
Cl 0.049 0.038 0.685
Cl 0.964 0.685 0.676
Cl 0.325 0.833 0.522
Cl 0.104 0.766 0.161
Cl 0.180 0.092 0.289
Cl 0.646 0.972 0.127
Cl 0.016 0.572 0.356
Cl 0.585 0.577 0.438
Na has 5 or 6 Se/Cl at 2.62–3.18 Å; Zn has 4 Se/Cl at 2.23–2.45 Å; Cu has 3 Se/Cl at 2.31–2.42 Å; Si has 4 Se/Cl at 2.02–2.22 Å.
Volume 25.98 Å³/atom. Energy +4.5 meV/atom.
By those neighbours, the Na polyhedra share corners, edges and faces with one another and form sheets; no two Zn share an anion; no two Cu share an anion; no two Si share an anion. All the bonds between cations and anions together form a three-dimensional network.

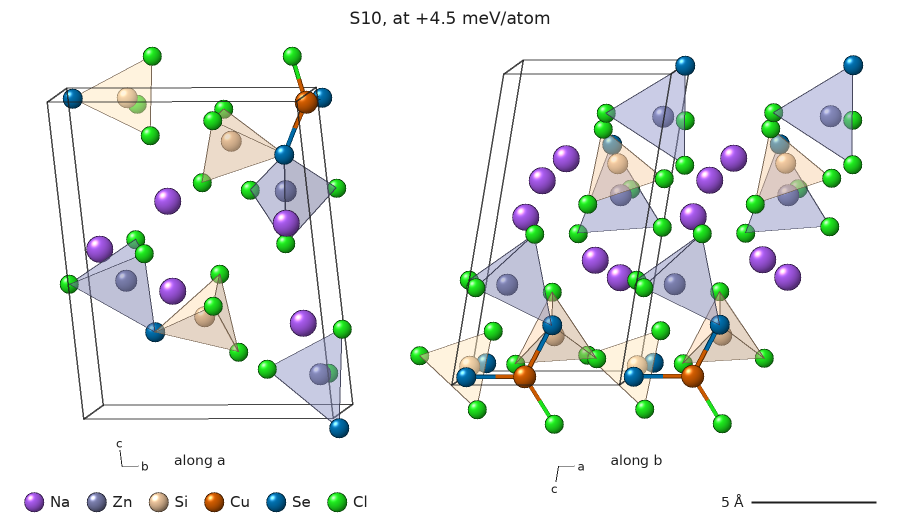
S10, at +4.5 meV/atom, seen along a (left) and along b (right), with its conventional cell outlined. Polyhedra are drawn round Zn and Si, and the bonds of Na are left out.

S11, with 33 atoms in the cell that was calculated:
P1; a 6.763, b 10.000, c 12.896, α 95.7, β 99.4, γ 94.7
Na 0.439 0.874 0.274
Na 0.852 0.419 0.674
Na 0.717 0.888 0.599
Na 0.187 0.076 0.492
Na 0.133 0.357 0.318
Zn 0.737 0.208 0.428
Zn 0.991 0.960 0.134
Zn 0.213 0.846 0.674
Si 0.520 0.678 0.849
Si 0.674 0.506 0.311
Si 0.022 0.232 0.965
Cu 0.429 0.984 0.966
Se 0.083 0.019 0.966
Se 0.524 0.887 0.804
Se 0.676 0.292 0.256
Cl 0.572 0.610 0.188
Cl 0.454 0.536 0.718
Cl 0.787 0.641 0.930
Cl 0.307 0.647 0.940
Cl 0.720 0.250 0.942
Cl 0.148 0.365 0.095
Cl 0.131 0.317 0.845
Cl 0.775 0.981 0.408
Cl 0.044 0.321 0.514
Cl 0.554 0.231 0.560
Cl 0.061 0.039 0.676
Cl 0.954 0.686 0.670
Cl 0.327 0.834 0.513
Cl 0.094 0.758 0.163
Cl 0.190 0.093 0.278
Cl 0.648 0.968 0.121
Cl 0.944 0.606 0.382
Cl 0.484 0.537 0.419
Na has 5 or 6 Se/Cl at 2.64–3.13 Å; Zn has 4 Se/Cl at 2.23–2.46 Å; Cu has 3 Se/Cl at 2.31–2.42 Å; Si has 4 Se/Cl at 2.02–2.22 Å.
Volume 25.82 Å³/atom. Energy +4.7 meV/atom.
By those neighbours, the Na polyhedra share corners and edges with one another and form sheets; no two Zn share an anion; no two Cu share an anion; no two Si share an anion. All the bonds between cations and anions together form a three-dimensional network.

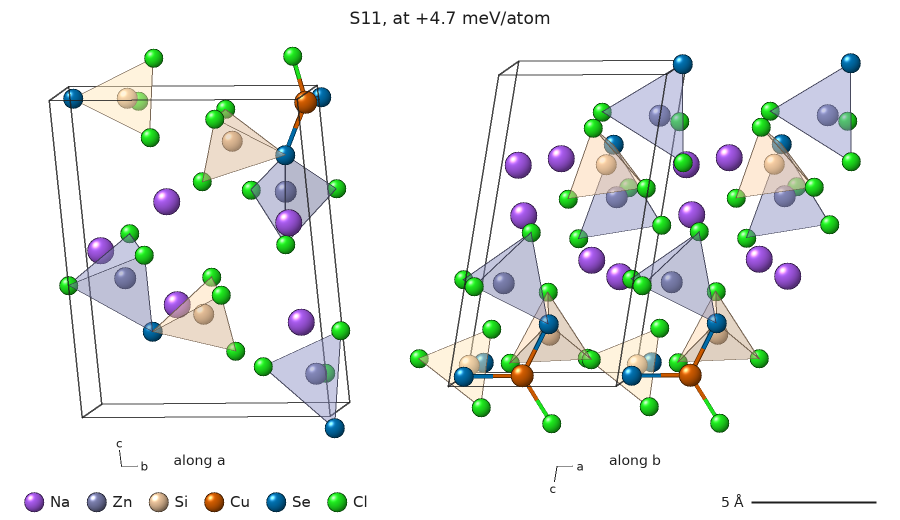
S11, at +4.7 meV/atom, seen along a (left) and along b (right), with its conventional cell outlined. Polyhedra are drawn round Zn and Si, and the bonds of Na are left out.

S12, with 33 atoms in the cell that was calculated:
P1; a 6.583, b 11.403, c 11.898, α 93.2, β 97.2, γ 96.0
Na 0.236 0.071 0.648
Na 0.424 0.025 0.020
Na 0.619 0.446 0.453
Na 0.149 0.042 0.331
Na 0.624 0.813 0.385
Zn 0.230 0.704 0.535
Zn 0.880 0.034 0.852
Zn 0.668 0.136 0.376
Si 0.724 0.350 0.167
Si 0.397 0.504 0.737
Si 0.968 0.836 0.075
Cu 0.742 0.745 0.678
Se 0.971 0.027 0.062
Se 0.900 0.295 0.321
Se 0.410 0.698 0.725
Cl 0.351 0.465 0.896
Cl 0.674 0.523 0.194
Cl 0.869 0.337 0.028
Cl 0.432 0.263 0.125
Cl 0.222 0.769 0.027
Cl 0.719 0.736 0.990
Cl 0.976 0.801 0.244
Cl 0.329 0.896 0.500
Cl 0.347 0.603 0.391
Cl 0.874 0.667 0.516
Cl 0.503 0.988 0.243
Cl 0.417 0.212 0.464
Cl 0.870 0.024 0.484
Cl 0.056 0.193 0.799
Cl 0.003 0.878 0.759
Cl 0.534 0.020 0.816
Cl 0.662 0.435 0.705
Cl 0.167 0.416 0.623
Na has 5 to 7 Se/Cl at 2.62–3.46 Å (uncounted ones from 3.31); Zn has 4 Se/Cl at 2.22–2.50 Å; Cu has 3 Se/Cl at 2.25–2.38 Å; Si has 4 Se/Cl at 2.02–2.22 Å.
Volume 26.64 Å³/atom. Energy +4.8 meV/atom.
By those neighbours, the Na polyhedra share corners, edges and faces with one another and form a three-dimensional network; no two Zn share an anion; no two Cu share an anion; no two Si share an anion. All the bonds between cations and anions together form a three-dimensional network.

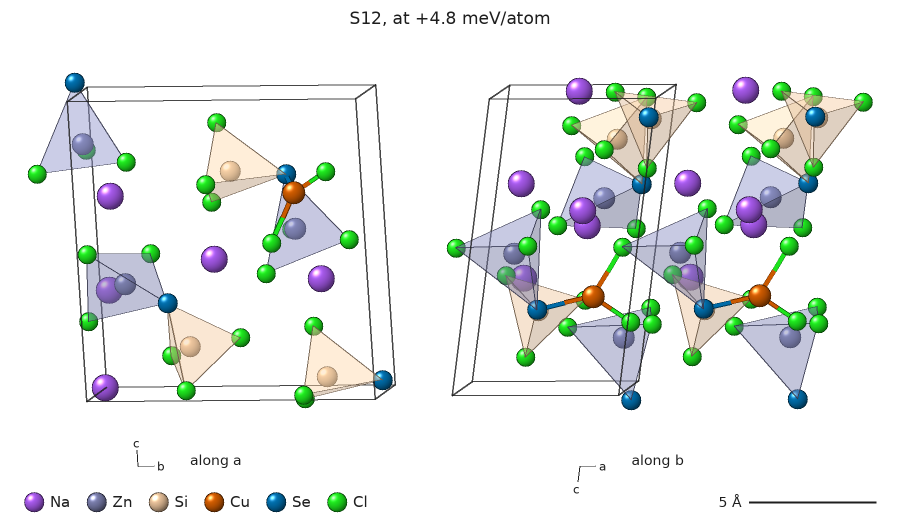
S12, at +4.8 meV/atom, seen along a (left) and along b (right), with its conventional cell outlined. Polyhedra are drawn round Zn and Si, and the bonds of Na are left out.

S13, with 33 atoms in the cell that was calculated:
P1; a 9.471, b 10.260, c 10.547, α 67.5, β 83.7, γ 64.5
Na 0.875 0.336 0.302
Na 0.884 0.003 0.976
Na 0.181 0.172 0.006
Na 0.862 0.666 0.632
Na 0.139 0.877 0.681
Zn 0.134 0.892 0.285
Zn 0.126 0.572 0.932
Zn 0.113 0.262 0.585
Si 0.524 0.485 0.815
Si 0.522 0.172 0.477
Si 0.535 0.806 0.160
Cu 0.194 0.495 0.297
Se 0.367 0.938 0.273
Se 0.354 0.622 0.925
Se 0.316 0.359 0.520
Cl 0.058 0.789 0.495
Cl 0.749 0.799 0.188
Cl 0.484 0.578 0.608
Cl 0.542 0.951 0.590
Cl 0.884 0.474 0.499
Cl 0.124 0.440 0.803
Cl 0.101 0.420 0.152
Cl 0.738 0.474 0.853
Cl 0.540 0.199 0.276
Cl 0.568 0.578 0.221
Cl 0.935 0.131 0.155
Cl 0.131 0.114 0.463
Cl 0.096 0.099 0.803
Cl 0.719 0.178 0.534
Cl 0.487 0.902 0.952
Cl 0.559 0.256 0.880
Cl 0.911 0.805 0.841
Cl 0.133 0.752 0.159
Na has 4 to 6 Se/Cl at 2.62–3.10 Å; Zn has 4 Se/Cl at 2.24–2.45 Å; Cu has 3 Se/Cl at 2.31–2.35 Å; Si has 4 Se/Cl at 2.03–2.22 Å.
Volume 25.84 Å³/atom. Energy +5.5 meV/atom.
By those neighbours, the Na polyhedra share corners and edges with one another and form sheets; no two Zn share an anion; no two Cu share an anion; no two Si share an anion. All the bonds between cations and anions together form a three-dimensional network.

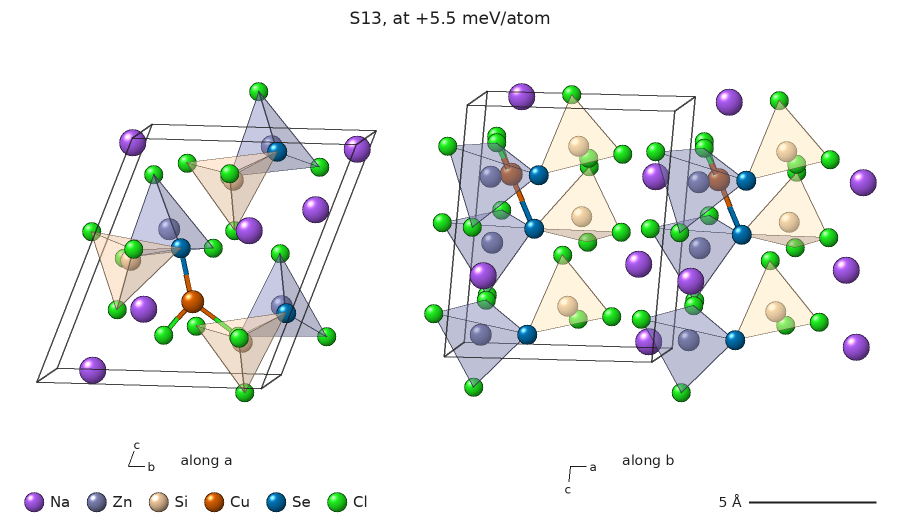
S13, at +5.5 meV/atom, seen along a (left) and along b (right), with its conventional cell outlined. Polyhedra are drawn round Zn and Si, and the bonds of Na are left out.

S14, with 33 atoms in the cell that was calculated:
P1; a 9.099, b 10.273, c 10.482, α 112.3, β 102.3, γ 99.2
Na 0.115 0.470 0.190
Na 0.419 0.182 0.916
Na 0.144 0.783 0.868
Na 0.402 0.836 0.250
Na 0.428 0.506 0.583
Zn 0.158 0.102 0.123
Zn 0.156 0.782 0.479
Zn 0.181 0.421 0.782
Si 0.774 0.242 0.535
Si 0.759 0.923 0.873
Si 0.756 0.599 0.221
Cu 0.101 0.138 0.470
Se 0.926 0.579 0.389
Se 0.974 0.190 0.650
Se 0.931 0.899 0.039
Cl 0.730 0.130 0.929
Cl 0.358 0.680 0.421
Cl 0.801 0.536 0.027
Cl 0.547 0.791 0.842
Cl 0.197 0.272 0.355
Cl 0.159 0.921 0.351
Cl 0.717 0.803 0.272
Cl 0.407 0.357 0.771
Cl 0.764 0.204 0.329
Cl 0.544 0.461 0.181
Cl 0.214 0.935 0.713
Cl 0.169 0.558 0.654
Cl 0.756 0.450 0.640
Cl 0.371 0.011 0.102
Cl 0.791 0.856 0.675
Cl 0.573 0.109 0.523
Cl 0.194 0.594 0.006
Cl 0.160 0.239 0.998
Na has 4 to 6 Se/Cl at 2.62–3.13 Å (uncounted ones from 3.21); Zn has 4 Se/Cl at 2.24–2.45 Å; Cu has 3 Se/Cl at 2.31–2.35 Å; Si has 4 Se/Cl at 2.03–2.22 Å.
Volume 25.85 Å³/atom. Energy +5.6 meV/atom.
By those neighbours, the Na polyhedra share corners and edges with one another and form sheets; no two Zn share an anion; no two Cu share an anion; no two Si share an anion. All the bonds between cations and anions together form a three-dimensional network.

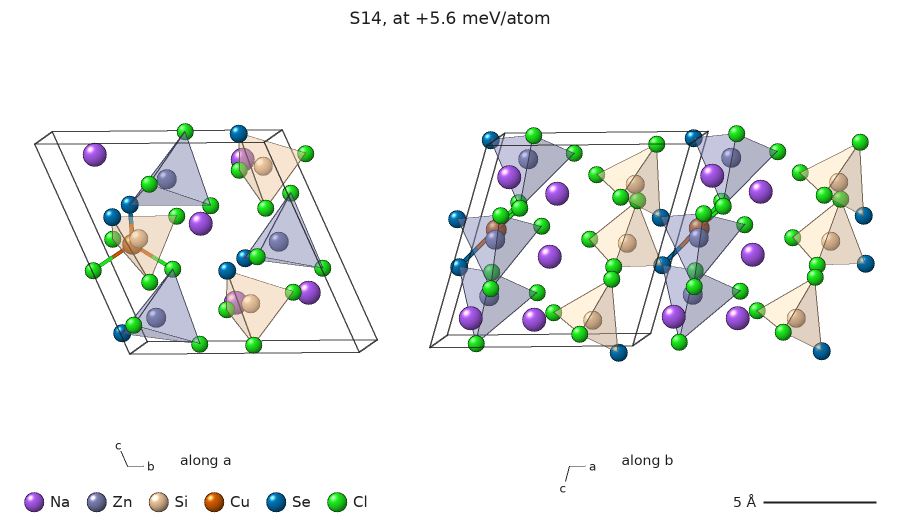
S14, at +5.6 meV/atom, seen along a (left) and along b (right), with its conventional cell outlined. Polyhedra are drawn round Zn and Si, and the bonds of Na are left out.

S15, with 33 atoms in the cell that was calculated:
P1; a 6.424, b 11.416, c 12.189, α 91.3, β 104.6, γ 95.0
Na 0.755 0.382 0.937
Na 0.653 0.010 0.897
Na 0.463 0.558 0.554
Na 0.294 0.543 0.181
Na 0.143 0.236 0.327
Zn 0.772 0.469 0.304
Zn 0.160 0.159 0.987
Zn 0.288 0.632 0.838
Si 0.124 0.849 0.627
Si 0.774 0.251 0.508
Si 0.045 0.917 0.173
Cu 0.920 0.773 0.888
Se 0.127 0.938 0.009
Se 0.970 0.706 0.707
Se 0.636 0.267 0.326
Cl 0.091 0.212 0.546
Cl 0.389 0.801 0.577
Cl 0.916 0.900 0.488
Cl 0.237 0.995 0.733
Cl 0.764 0.982 0.180
Cl 0.280 0.005 0.302
Cl 0.026 0.747 0.217
Cl 0.658 0.499 0.116
Cl 0.639 0.618 0.381
Cl 0.141 0.476 0.368
Cl 0.568 0.773 0.914
Cl 0.437 0.488 0.765
Cl 0.083 0.582 0.964
Cl 0.903 0.189 0.830
Cl 0.091 0.290 0.115
Cl 0.504 0.191 0.982
Cl 0.600 0.118 0.563
Cl 0.788 0.398 0.609
Na has 5 or 6 Se/Cl at 2.62–3.31 Å (uncounted ones from 3.38); Zn has 4 Se/Cl at 2.23–2.54 Å; Cu has 4 Se/Cl at 2.36–2.58 Å; Si has 4 Se/Cl at 2.02–2.21 Å.
Volume 26.09 Å³/atom. Energy +5.7 meV/atom.
By those neighbours, the Na polyhedra share corners and edges with one another and form sheets; no two Zn share an anion; no two Cu share an anion; no two Si share an anion. All the bonds between cations and anions together form a three-dimensional network.

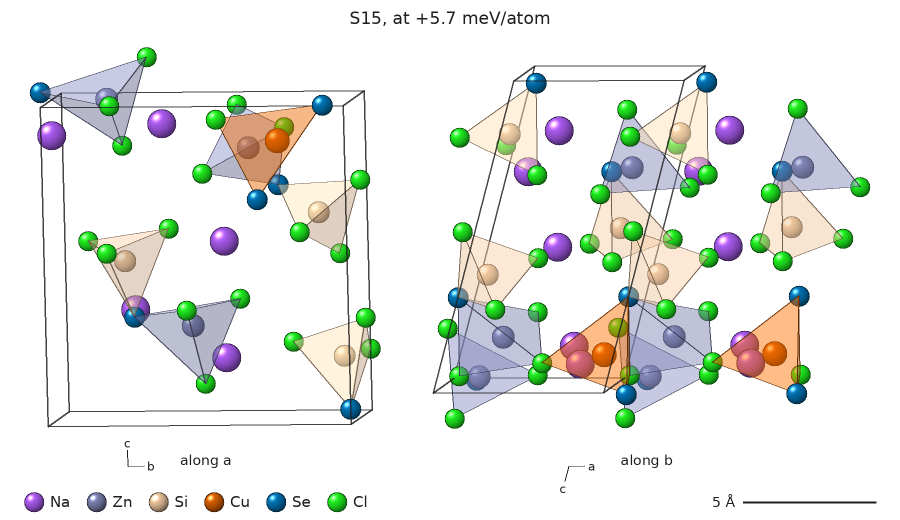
S15, at +5.7 meV/atom, seen along a (left) and along b (right), with its conventional cell outlined. Polyhedra are drawn round Zn, Cu and Si, and the bonds of Na are left out.

S16, with 33 atoms in the cell that was calculated:
P1; a 7.058, b 11.399, c 12.029, α 111.5, β 97.0, γ 95.8
Na 0.850 0.464 0.648
Na 0.400 0.852 0.296
Na 0.246 0.448 0.059
Na 0.026 0.134 0.501
Na 0.836 0.662 0.995
Zn 0.813 0.701 0.296
Zn 0.546 0.137 0.682
Zn 0.333 0.468 0.756
Si 0.274 0.860 0.677
Si 0.053 0.067 0.102
Si 0.610 0.423 0.321
Cu 0.317 0.100 0.904
Se 0.818 0.593 0.433
Se 0.537 0.995 0.793
Se 0.052 0.172 0.982
Cl 0.075 0.676 0.196
Cl 0.786 0.912 0.368
Cl 0.374 0.065 0.493
Cl 0.043 0.940 0.638
Cl 0.339 0.742 0.518
Cl 0.607 0.295 0.405
Cl 0.839 0.235 0.686
Cl 0.413 0.306 0.818
Cl 0.176 0.393 0.565
Cl 0.816 0.925 0.046
Cl 0.289 0.977 0.113
Cl 0.175 0.751 0.765
Cl 0.608 0.600 0.780
Cl 0.117 0.538 0.884
Cl 0.560 0.638 0.131
Cl 0.329 0.454 0.298
Cl 0.658 0.327 0.149
Cl 0.035 0.179 0.276
Na has 5 or 6 Se/Cl at 2.66–3.40 Å (uncounted ones from 3.21); Zn has 4 Se/Cl at 2.24–2.44 Å; Cu has 2 Se at 2.28–2.31 Å; Si has 4 Se/Cl at 2.03–2.23 Å.
Volume 26.75 Å³/atom. Energy +5.8 meV/atom.
By those neighbours, the Na polyhedra share corners and edges with one another and form sheets; the Zn polyhedra share corners with one another and form isolated groups; no two Cu share an anion; no two Si share an anion. All the bonds between cations and anions together form a three-dimensional network.

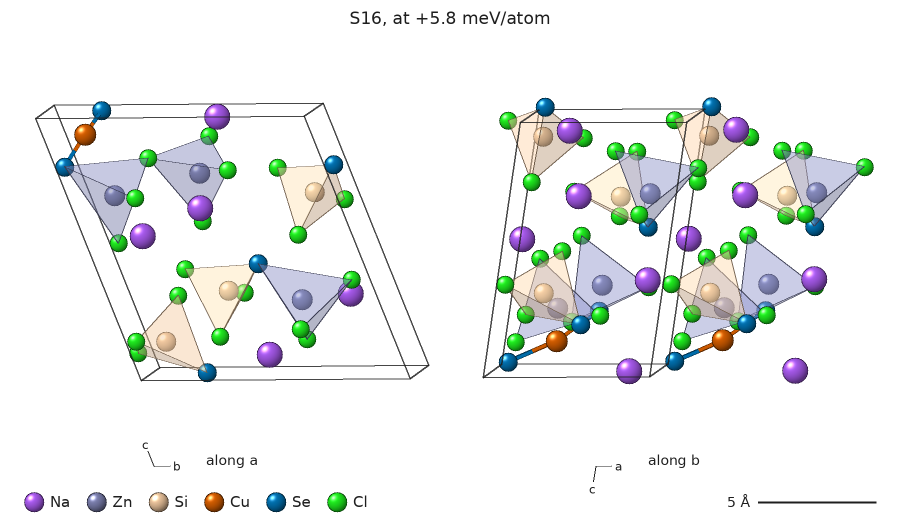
S16, at +5.8 meV/atom, seen along a (left) and along b (right), with its conventional cell outlined. Polyhedra are drawn round Zn and Si, and the bonds of Na are left out.

S17, with 33 atoms in the cell that was calculated:
P1; a 7.084, b 11.584, c 11.687, α 110.9, β 97.8, γ 94.7
Na 0.114 0.359 0.517
Na 0.599 0.703 0.127
Na 0.571 0.033 0.260
Na 0.981 0.511 0.850
Na 0.179 0.994 0.466
Zn 0.189 0.690 0.263
Zn 0.458 0.333 0.858
Zn 0.666 0.247 0.569
Si 0.683 0.358 0.154
Si 0.907 0.944 0.978
Si 0.348 0.689 0.564
Cu 0.508 0.074 0.985
Se 0.203 0.556 0.382
Se 0.403 0.264 0.030
Se 0.604 0.891 0.988
Cl 0.947 0.807 0.271
Cl 0.232 0.587 0.065
Cl 0.638 0.520 0.917
Cl 0.912 0.347 0.066
Cl 0.672 0.538 0.258
Cl 0.327 0.605 0.691
Cl 0.168 0.315 0.743
Cl 0.618 0.186 0.729
Cl 0.791 0.445 0.611
Cl 0.935 0.032 0.858
Cl 0.073 0.057 0.144
Cl 0.747 0.276 0.281
Cl 0.376 0.194 0.434
Cl 0.865 0.121 0.459
Cl 0.449 0.851 0.336
Cl 0.632 0.748 0.584
Cl 0.222 0.850 0.631
Cl 0.044 0.790 0.917
Na has 5 to 7 Se/Cl at 2.65–3.33 Å; Zn has 4 Se/Cl at 2.23–2.47 Å; Cu has 2 Se at 2.28–2.29 Å; Si has 4 Se/Cl at 2.02–2.22 Å.
Volume 26.63 Å³/atom. Energy +5.8 meV/atom.
By those neighbours, the Na polyhedra share corners and edges with one another and form sheets; the Zn polyhedra share corners with one another and form isolated groups; no two Cu share an anion; no two Si share an anion. All the bonds between cations and anions together form a three-dimensional network.

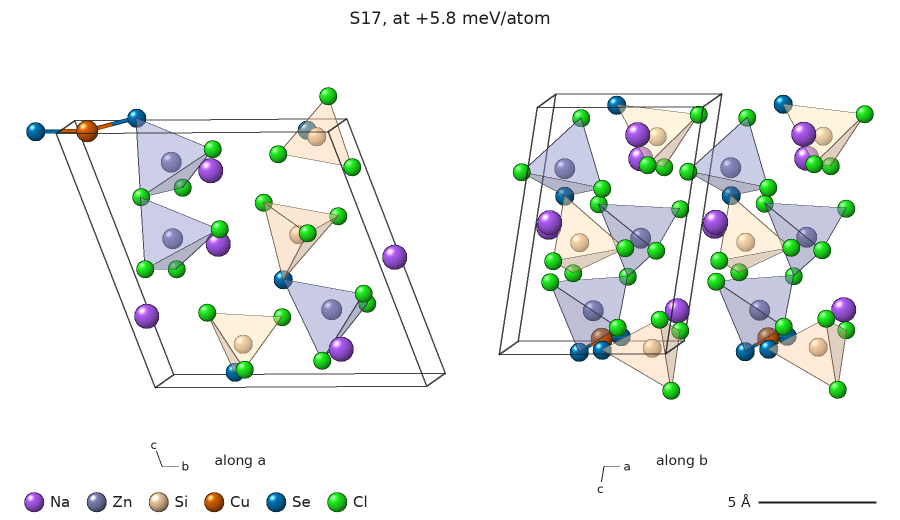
S17, at +5.8 meV/atom, seen along a (left) and along b (right), with its conventional cell outlined. Polyhedra are drawn round Zn and Si, and the bonds of Na are left out.

S18, with 33 atoms in the cell that was calculated:
P1; a 6.479, b 11.807, c 11.897, α 86.4, β 86.6, γ 77.5
Na 0.815 0.955 0.610
Na 0.572 0.961 0.017
Na 0.963 0.563 0.409
Na 0.398 0.789 0.665
Na 0.299 0.143 0.357
Zn 0.507 0.316 0.530
Zn 0.109 0.993 0.842
Zn 0.434 0.841 0.368
Si 0.454 0.617 0.170
Si 0.259 0.500 0.740
Si 0.916 0.161 0.073
Cu 0.006 0.299 0.665
Se 0.059 0.979 0.045
Se 0.231 0.721 0.288
Se 0.341 0.311 0.720
Cl 0.498 0.561 0.802
Cl 0.307 0.510 0.094
Cl 0.577 0.713 0.042
Cl 0.721 0.512 0.235
Cl 0.606 0.206 0.029
Cl 0.063 0.280 0.991
Cl 0.908 0.191 0.241
Cl 0.636 0.131 0.482
Cl 0.289 0.376 0.385
Cl 0.777 0.412 0.547
Cl 0.553 0.968 0.243
Cl 0.700 0.762 0.491
Cl 0.204 0.953 0.494
Cl 0.023 0.830 0.781
Cl 0.894 0.138 0.743
Cl 0.465 0.967 0.793
Cl 0.001 0.545 0.845
Cl 0.205 0.600 0.591
Na has 5 or 6 Se/Cl at 2.60–3.28 Å; Zn has 4 Se/Cl at 2.25–2.45 Å; Cu has 3 Se/Cl at 2.27–2.34 Å; Si has 4 Se/Cl at 2.02–2.20 Å.
Volume 26.84 Å³/atom. Energy +5.9 meV/atom.
By those neighbours, the Na polyhedra share corners and edges with one another and form a three-dimensional network; no two Zn share an anion; no two Cu share an anion; no two Si share an anion. All the bonds between cations and anions together form a three-dimensional network.

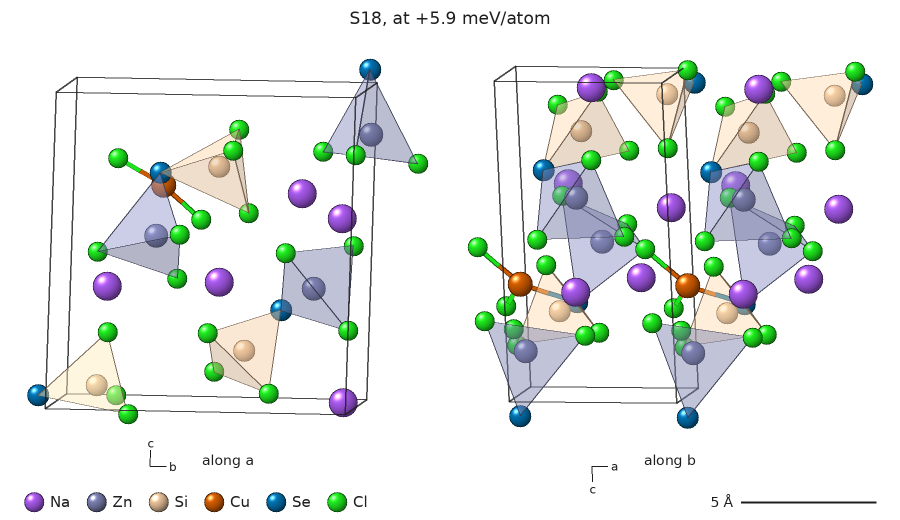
S18, at +5.9 meV/atom, seen along a (left) and along b (right), with its conventional cell outlined. Polyhedra are drawn round Zn and Si, and the bonds of Na are left out.

S19, with 33 atoms in the cell that was calculated:
P1; a 6.633, b 10.917, c 12.659, α 96.1, β 104.6, γ 90.8
Na 0.497 0.906 0.328
Na 0.392 0.866 0.990
Na 0.702 0.012 0.690
Na 0.116 0.105 0.451
Na 0.200 0.341 0.272
Zn 0.666 0.309 0.478
Zn 0.011 0.950 0.129
Zn 0.245 0.815 0.647
Si 0.454 0.581 0.805
Si 0.732 0.521 0.285
Si 0.089 0.176 0.952
Cu 0.724 0.620 0.620
Se 0.964 0.987 0.939
Se 0.373 0.611 0.630
Se 0.678 0.323 0.288
Cl 0.639 0.564 0.129
Cl 0.529 0.405 0.824
Cl 0.700 0.691 0.902
Cl 0.211 0.620 0.874
Cl 0.403 0.200 0.010
Cl 0.963 0.304 0.046
Cl 0.009 0.232 0.798
Cl 0.753 0.106 0.501
Cl 0.887 0.441 0.606
Cl 0.331 0.319 0.491
Cl 0.398 0.955 0.790
Cl 0.891 0.808 0.626
Cl 0.318 0.903 0.501
Cl 0.203 0.780 0.149
Cl 0.223 0.093 0.257
Cl 0.703 0.940 0.174
Cl 0.040 0.578 0.342
Cl 0.575 0.632 0.376
Na has 4 to 6 Se/Cl at 2.64–3.23 Å; Zn has 4 Se/Cl at 2.25–2.45 Å; Cu has 3 Se/Cl at 2.26–2.37 Å; Si has 4 Se/Cl at 2.02–2.20 Å.
Volume 26.70 Å³/atom. Energy +6.0 meV/atom.
By those neighbours, the Na polyhedra share corners and edges with one another and form sheets; no two Zn share an anion; no two Cu share an anion; no two Si share an anion. All the bonds between cations and anions together form a three-dimensional network.

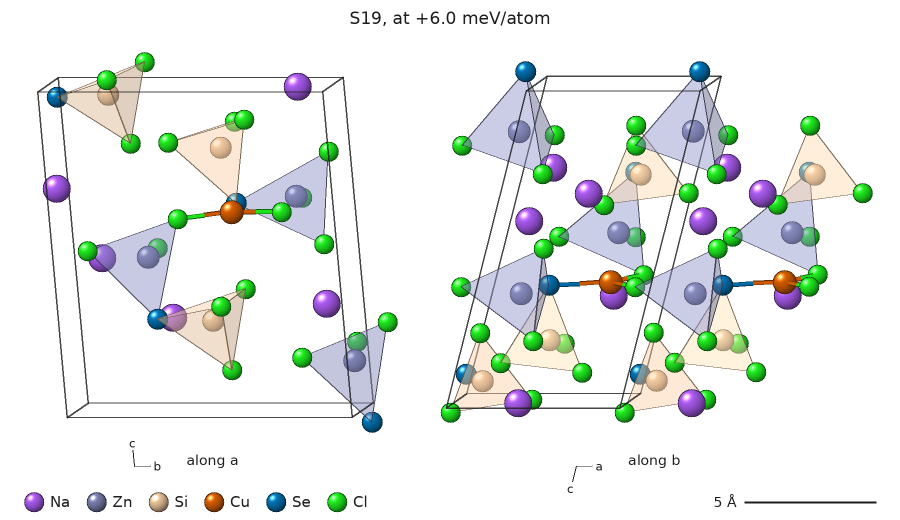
S19, at +6.0 meV/atom, seen along a (left) and along b (right), with its conventional cell outlined. Polyhedra are drawn round Zn and Si, and the bonds of Na are left out.

S20, with 33 atoms in the cell that was calculated:
P1; a 6.605, b 10.926, c 12.638, α 95.6, β 103.9, γ 91.1
Na 0.491 0.904 0.325
Na 0.387 0.870 0.985
Na 0.724 0.017 0.700
Na 0.112 0.101 0.453
Na 0.194 0.341 0.274
Zn 0.659 0.306 0.477
Zn 0.007 0.952 0.130
Zn 0.239 0.812 0.641
Si 0.452 0.584 0.807
Si 0.730 0.520 0.285
Si 0.100 0.181 0.952
Cu 0.718 0.616 0.618
Se 0.963 0.994 0.939
Se 0.367 0.608 0.632
Se 0.671 0.322 0.287
Cl 0.641 0.566 0.130
Cl 0.541 0.411 0.831
Cl 0.691 0.700 0.900
Cl 0.207 0.618 0.878
Cl 0.415 0.196 0.008
Cl 0.981 0.312 0.047
Cl 0.024 0.239 0.798
Cl 0.742 0.102 0.502
Cl 0.880 0.437 0.602
Cl 0.323 0.316 0.492
Cl 0.391 0.956 0.779
Cl 0.885 0.805 0.632
Cl 0.283 0.888 0.484
Cl 0.197 0.782 0.145
Cl 0.218 0.094 0.257
Cl 0.694 0.942 0.170
Cl 0.038 0.575 0.342
Cl 0.573 0.632 0.376
Na has 4 to 6 Se/Cl at 2.63–3.13 Å; Zn has 4 Se/Cl at 2.25–2.45 Å; Cu has 3 Se/Cl at 2.26–2.37 Å; Si has 4 Se/Cl at 2.02–2.20 Å.
Volume 26.67 Å³/atom. Energy +6.1 meV/atom.

S21, with 33 atoms in the cell that was calculated:
P1; a 7.050, b 11.489, c 11.719, α 107.4, β 98.9, γ 93.4
Na 0.128 0.359 0.551
Na 0.584 0.728 0.110
Na 0.735 0.883 0.484
Na 0.983 0.521 0.862
Na 0.150 0.019 0.356
Zn 0.194 0.695 0.269
Zn 0.476 0.340 0.882
Zn 0.667 0.249 0.581
Si 0.724 0.346 0.169
Si 0.952 0.944 0.961
Si 0.233 0.694 0.571
Cu 0.552 0.074 0.993
Se 0.262 0.568 0.397
Se 0.440 0.262 0.052
Se 0.648 0.883 0.946
Cl 0.927 0.802 0.284
Cl 0.235 0.590 0.080
Cl 0.643 0.527 0.930
Cl 0.944 0.337 0.076
Cl 0.709 0.524 0.262
Cl 0.325 0.614 0.701
Cl 0.177 0.330 0.777
Cl 0.627 0.197 0.750
Cl 0.800 0.443 0.620
Cl 0.010 0.036 0.844
Cl 0.093 0.058 0.128
Cl 0.794 0.259 0.295
Cl 0.386 0.224 0.448
Cl 0.879 0.112 0.503
Cl 0.430 0.863 0.311
Cl 0.388 0.865 0.623
Cl 0.956 0.732 0.594
Cl 0.110 0.797 0.928
Na has 5 Se/Cl at 2.64–3.16 Å; Zn has 4 Se/Cl at 2.25–2.45 Å; Cu has 2 Se at 2.27–2.29 Å; Si has 4 Se/Cl at 2.02–2.22 Å.
Volume 26.95 Å³/atom. Energy +6.3 meV/atom.

S22, with 33 atoms in the cell that was calculated:
P1; a 7.028, b 11.124, c 12.106, α 108.4, β 96.9, γ 97.1
Na 0.873 0.430 0.642
Na 0.469 0.894 0.251
Na 0.359 0.496 0.083
Na 0.039 0.101 0.486
Na 0.918 0.665 0.959
Zn 0.842 0.692 0.240
Zn 0.545 0.086 0.652
Zn 0.352 0.412 0.743
Si 0.239 0.816 0.655
Si 0.123 0.088 0.074
Si 0.616 0.459 0.355
Cu 0.476 0.996 0.914
Se 0.784 0.464 0.215
Se 0.548 0.906 0.728
Se 0.430 0.072 0.106
Cl 0.136 0.711 0.174
Cl 0.799 0.868 0.383
Cl 0.379 0.030 0.466
Cl 0.054 0.944 0.678
Cl 0.202 0.710 0.482
Cl 0.687 0.614 0.506
Cl 0.841 0.193 0.661
Cl 0.410 0.233 0.790
Cl 0.198 0.362 0.556
Cl 0.066 0.223 0.999
Cl 0.938 0.924 0.963
Cl 0.155 0.694 0.743
Cl 0.630 0.551 0.772
Cl 0.144 0.480 0.875
Cl 0.618 0.704 0.085
Cl 0.323 0.442 0.298
Cl 0.646 0.303 0.408
Cl 0.009 0.133 0.228
Na has 4 to 6 Se/Cl at 2.62–3.33 Å (uncounted ones from 3.25); Zn has 4 Se/Cl at 2.24–2.46 Å; Cu has 2 Se at 2.28–2.31 Å; Si has 4 Se/Cl at 2.02–2.23 Å.
Volume 26.61 Å³/atom. Energy +6.3 meV/atom.

S23, with 33 atoms in the cell that was calculated:
P1; a 7.074, b 11.504, c 11.590, α 108.2, β 97.1, γ 94.9
Na 0.112 0.364 0.532
Na 0.580 0.699 0.125
Na 0.687 0.011 0.262
Na 0.968 0.525 0.851
Na 0.182 0.998 0.462
Zn 0.173 0.699 0.264
Zn 0.445 0.340 0.871
Zn 0.652 0.254 0.577
Si 0.679 0.358 0.162
Si 0.908 0.951 0.975
Si 0.337 0.696 0.565
Cu 0.505 0.080 0.998
Se 0.192 0.566 0.389
Se 0.397 0.270 0.047
Se 0.605 0.894 0.983
Cl 0.923 0.816 0.276
Cl 0.210 0.595 0.069
Cl 0.626 0.525 0.922
Cl 0.904 0.348 0.070
Cl 0.668 0.536 0.262
Cl 0.321 0.611 0.696
Cl 0.154 0.330 0.763
Cl 0.598 0.194 0.742
Cl 0.782 0.449 0.613
Cl 0.946 0.047 0.858
Cl 0.059 0.058 0.144
Cl 0.747 0.275 0.292
Cl 0.370 0.205 0.444
Cl 0.869 0.128 0.489
Cl 0.429 0.859 0.323
Cl 0.620 0.756 0.578
Cl 0.209 0.855 0.628
Cl 0.053 0.802 0.920
Na has 5 or 6 Se/Cl at 2.65–3.31 Å (uncounted ones from 3.20); Zn has 4 Se/Cl at 2.24–2.47 Å; Cu has 2 Se at 2.28–2.29 Å; Si has 4 Se/Cl at 2.02–2.22 Å.
Volume 26.70 Å³/atom. Energy +6.3 meV/atom.

S24, with 33 atoms in the cell that was calculated:
P1; a 9.533, b 10.237, c 10.431, α 112.0, β 111.3, γ 93.1
Na 0.881 0.828 0.543
Na 0.570 0.142 0.781
Na 0.858 0.153 0.220
Na 0.596 0.791 0.123
Na 0.570 0.466 0.451
Zn 0.835 0.904 0.889
Zn 0.842 0.546 0.208
Zn 0.816 0.240 0.567
Si 0.223 0.422 0.778
Si 0.239 0.085 0.092
Si 0.249 0.746 0.424
Cu 0.907 0.547 0.864
Se 0.069 0.627 0.447
Se 0.028 0.352 0.822
Se 0.062 0.972 0.122
Cl 0.217 0.020 0.873
Cl 0.648 0.621 0.285
Cl 0.270 0.966 0.509
Cl 0.448 0.052 0.209
Cl 0.827 0.677 0.719
Cl 0.820 0.658 0.050
Cl 0.244 0.680 0.212
Cl 0.600 0.281 0.608
Cl 0.281 0.642 0.848
Cl 0.458 0.722 0.557
Cl 0.802 0.311 0.056
Cl 0.812 0.366 0.425
Cl 0.202 0.325 0.561
Cl 0.631 0.936 0.956
Cl 0.269 0.307 0.181
Cl 0.416 0.374 0.905
Cl 0.823 0.016 0.402
Cl 0.802 0.022 0.738
Na has 5 or 6 Se/Cl at 2.61–3.09 Å; Zn has 4 Se/Cl at 2.24–2.46 Å; Cu has 3 Se/Cl at 2.31–2.34 Å; Si has 4 Se/Cl at 2.03–2.22 Å.
Volume 25.99 Å³/atom. Energy +6.4 meV/atom.

S78, with 33 atoms in the cell that was calculated:
P1; a 8.777, b 10.897, c 11.321, α 63.9, β 76.3, γ 89.9
Na 0.079 0.773 0.529
Na 0.445 0.044 0.984
Na 0.234 0.370 0.959
Na 0.347 0.145 0.599
Na 0.387 0.514 0.250
Zn 0.380 0.762 0.931
Zn 0.373 0.481 0.601
Zn 0.458 0.107 0.272
Si 0.809 0.238 0.045
Si 0.756 0.909 0.676
Si 0.799 0.594 0.435
Cu 0.489 0.767 0.567
Se 0.679 0.032 0.160
Se 0.580 0.728 0.759
Se 0.566 0.668 0.415
Cl 0.677 0.081 0.687
Cl 0.508 0.779 0.078
Cl 0.255 0.952 0.864
Cl 0.229 0.555 0.060
Cl 0.678 0.392 0.962
Cl 0.987 0.244 0.887
Cl 0.842 0.540 0.621
Cl 0.450 0.305 0.767
Cl 0.215 0.588 0.713
Cl 0.217 0.394 0.516
Cl 0.857 0.970 0.472
Cl 0.937 0.862 0.766
Cl 0.921 0.300 0.153
Cl 0.513 0.275 0.328
Cl 0.264 0.124 0.164
Cl 0.328 0.943 0.496
Cl 0.976 0.749 0.300
Cl 0.829 0.433 0.393
Na has 4 to 6 Se/Cl at 2.68–3.22 Å (uncounted ones from 3.26); Zn has 4 Se/Cl at 2.26–2.46 Å; Cu has 3 Se/Cl at 2.34–2.38 Å; Si has 4 Se/Cl at 2.02–2.22 Å.
Volume 28.43 Å³/atom. Energy +10.6 meV/atom.
By those neighbours, the Na polyhedra share corners and edges with one another and form sheets; no two Zn share an anion; no two Cu share an anion; no two Si share an anion. All the bonds between cations and anions together form a three-dimensional network.

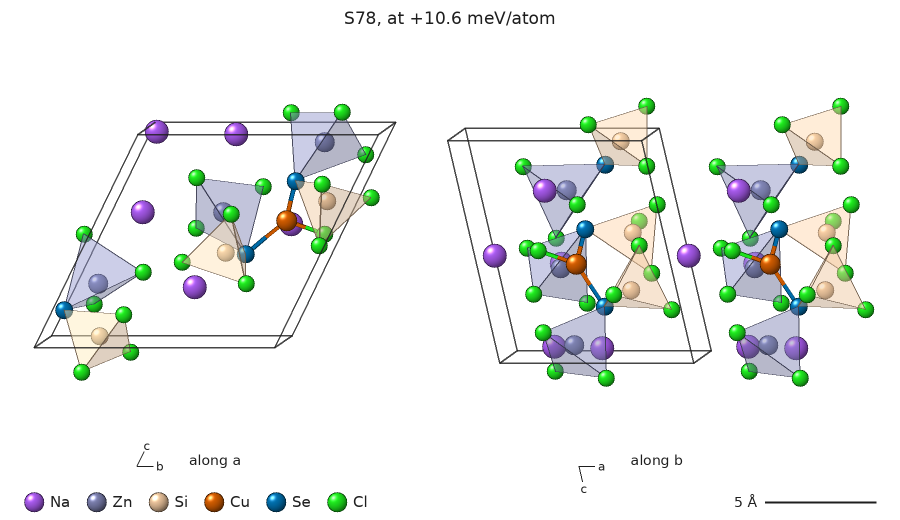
S78, at +10.6 meV/atom, seen along a (left) and along b (right), with its conventional cell outlined. Polyhedra are drawn round Zn and Si, and the bonds of Na are left out.

The lowest state's formation energy from the elements is -1.370 eV per atom. It lies at +76.2 meV/atom against the lowest mixture of the competing phases that were tried. At 0 K in this potential, Na5Zn3CuSi3Se3Cl18 is unstable against decomposition into NaCl, Cu3Se2, ZnSe, Na2ZnCl4, Cu and SiCl4. In this potential, at 100 K Na5Zn3CuSi3Se3Cl18 is unstable, and would split into Cu, Cu3Se2, Na2ZnCl4, NaCl, SiCl4 and ZnSe; at 200 K it is unstable, and would split into Cu, Cu9Se5, Na2ZnCl4, NaCl, SiCl4 and ZnSe; at 300, 450, 600, 750 and 900 K it is unstable, and would split into Cu, Cu9Se5, Na2ZnCl4, NaCl, ZnSe and SiCl4 gas.
